# The orderings of Ce2CuSi3S9F on framework F1

The nominal charges in Ce2CuSi3S9F are Ce +3, Cu +1, Si +4, S -2 and F -1. This lists ways in which its elements can be arranged on one framework, each relaxed, atoms and cell together. These energies come from a learned interatomic potential, not from DFT, and are for static structures at zero pressure.

Framework F1 was taken from state S1. In its cell of 64 atoms, F and S share sites, which gives 91390 arrangements. With the shared sites taken as alike it has space group P21, and 4 symmetry operations map the cell on itself. 1513 distinct ones were relaxed. A lattice cluster expansion proposed most of them, by importance sampling, but every energy is the potential's own. In 198 the atoms left the framework as they relaxed.

The mean cell, in Å and degrees: a 9.925, b 12.990, c 12.962, α 112.8, β 76.2, γ 76.3
Its other atoms, in fractional coordinates:
Ce 0.829 0.442 0.641
Ce 0.852 0.870 0.712
Ce 0.154 0.541 0.873
Ce 0.173 0.105 0.808
Ce 0.830 0.940 0.144
Ce 0.851 0.371 0.204
Ce 0.149 0.040 0.378
Ce 0.178 0.604 0.306
Cu 0.449 0.480 0.523
Cu 0.558 0.229 0.784
Si 0.796 0.141 0.955
Si 0.791 0.210 0.409
Si 0.212 0.338 0.039
Si 0.198 0.298 0.609
Si 0.565 0.036 0.462
Si 0.439 0.283 0.216
Cu 0.448 0.964 0.025
Cu 0.560 0.731 0.285
Si 0.802 0.643 0.453
Si 0.789 0.708 0.911
Si 0.212 0.840 0.543
Si 0.198 0.796 0.110
Si 0.563 0.533 0.963
Si 0.445 0.779 0.712
The shared sites:
1 0.369 0.153 0.205
2 0.619 0.048 0.598
3 0.385 0.367 0.103
4 0.295 0.614 0.056
5 0.695 0.699 0.643
6 0.620 0.147 0.381
7 0.294 0.295 0.860
8 0.342 0.377 0.642
9 0.655 0.104 0.871
10 0.709 0.388 0.452
11 0.966 0.121 0.247
12 0.874 0.771 0.450
13 0.127 0.800 0.978
14 0.040 0.499 0.127
15 0.013 0.362 0.764
16 0.975 0.990 0.897
17 0.856 0.189 0.538
18 0.148 0.211 0.063
19 0.609 0.390 0.808
20 0.386 0.935 0.859
21 0.377 0.643 0.700
22 0.615 0.547 0.102
23 0.383 0.870 0.605
24 0.297 0.115 0.552
25 0.692 0.195 0.142
26 0.619 0.642 0.879
27 0.292 0.793 0.365
28 0.344 0.875 0.146
29 0.660 0.606 0.367
30 0.703 0.889 0.960
31 0.963 0.626 0.750
32 0.869 0.272 0.952
33 0.129 0.305 0.480
34 0.037 0.001 0.630
35 0.016 0.859 0.263
36 0.985 0.493 0.396
37 0.858 0.682 0.034
38 0.145 0.715 0.567
39 0.613 0.891 0.303
40 0.385 0.437 0.361

Each line gives the elements on the shared sites in that order, the space group before relaxing if it isn't P1, the number of arrangements that symmetry makes the same as this one, the relaxed volume in Å³/atom, and the energy in meV per atom above the lowest state of Ce2CuSi3S9F that the search found. These are the 100 lowest of the 1513, in no order.

F S S S S S S S S S S S S S S S S S S S F S S S S S S S F S S S S S S S S S F S, ×4, 21.96, +17.3
S F S S S S S S S S S S S S S S S S S S F S S S S S S S S S S F S S S S S S S F, ×4, 22.02, +15.6
F S S S S S S S S S S S S S S S S S S F F S S S S S S S S S S S S S S S S S F S, ×4, 22.08, +16.0
F S S S S S S S S S S S S S S S S S F F F S S S S S S S S S S S S S S S S S S S, ×4, 22.05, +19.6
F S S S S S S S F S S S S S S S S S S S S F S S S S S S S S S S F S S S S S S S, ×4, 21.93, +20.1
S F S S S S S S S S S S F S S S S S S S F S S S S S S S S S S S S S S S S S S F, ×4, 22.01, +19.9
F F S S S S S S S S S S S S S S S S S S F F S S S S S S S S S S S S S S S S S S, P21, ×1, 22.00, 0.0
F F S S S S S S S S S S S S S S S S S F S S S S S S S S S S S F S S S S S S S S, ×4, 21.96, +16.2
S S S S S S S S S S S S S S S S S S S S F F S S S S S S S S S F F S S S S S S S, ×4, 21.77, +17.5
F S S S S S S S S S S S S S S S S S S S F S S S S S S S S S S S S S S S F S F S, ×4, 21.93, +20.4
F F S S S S S S S S S S S S S S S S F S S S S S S S S S F S S S S S S S S S S S, ×4, 22.04, +12.2
F S S S S S S S S S S F S S S S S S S S S F S S S S S S S S S S S S S S S S S F, ×4, 21.80, +15.8
F F S S S S S S S S S S S S F S S S S S F S S S S S S S S S S S S S S S S S S S, ×4, 21.99, +14.9
S F S S S S S S S S S S S S S S S S S F F F S S S S S S S S S S S S S S S S S S, ×4, 21.95, +6.4
S F S S S S S S S S S S S S S S S S S S F S S S S S S S F S S S S S F S S S S S, ×4, 21.71, +20.0
F F S S S S S S S S S S S S S S S S S S S S S S S S S S F S S S S S S S S F S S, ×4, 21.71, +16.2
F F S S S S S S S S S S F S S S S S S S S S S S S S F S S S S S S S S S S S S S, ×4, 21.67, +20.8
S S S S S S S S S S S S S S S S S S F S F S S S S S S S S S S F S S S S S S F S, ×4, 21.73, +20.2
S F S F S S S S S S S S S S S S S S S S F F S S S S S S S S S S S S S S S S S S, ×4, 22.16, +19.4, left the framework
F S S S S S S S S S S S S S S S S S S F S F S S S S S S F S S S S S S S S S S S, ×4, 22.03, +20.4
S F S S S S S S S S S S S S S S S S S F S F S S S S S S S S S S S S S S S S S F, ×2, 21.95, +11.5
S F F S S S S S S S S S S S S S S S S S F F S S S S S S S S S S S S S S S S S S, ×4, 22.02, +18.5
F F S S S S S S F S S S S S S S S S S S F S S S S S S S S S S S S S S S S S S S, ×4, 21.98, +13.9
S S S S S S S S S S S S S S S S S S S S F F S S S S S F S S S S S S S S S S F S, ×4, 22.06, +15.0
F F S S S S S S S S S S S S S S S S S S S F S S S S S S S S S S S S S F S S S S, ×4, 21.91, +14.9
S F S S S S S S F S S S S S S S S S S S F F S S S S S S S S S S S S S S S S S S, ×4, 21.96, +11.4
F S S S S S S S S S S F S S S S S S S S S F S S S S S S S S S S S S S S S S F S, ×4, 21.80, +18.4
F F S F S S S S S S S S S S S S S S S S F S S S S S S S S S S S S S S S S S S S, ×4, 22.16, +19.5
S F S S S S S S S S S S S S S S S S S F S F S S S S S S S S S S S S S S S F S S, ×4, 21.84, +16.4
F F S S S S S S S S S S S S S S S S S S F S S S S S F S S S S S S S S S S S S S, ×4, 21.94, +15.4
F F S S S S S F S S S S S S S S S S S S S S S S S S S S S S S S F S S S S S S S, ×4, 22.14, +21.0
F F S S S S S S S S S S S S S S S S S S F S S S S S S S F S S S S S S S S S S S, ×4, 21.91, +8.9
S F S S S S S S F S S S S S S S S S S S S F S S S S S S S S S S S S S S S S S F, ×4, 21.96, +17.4
S F S S S S S S S S S S S S S S S S S F S F S S S S S S S S S F S S S S S S S S, ×4, 22.12, +16.1
S F S S S S S S S S S S S S S S S S S S F F S S S S S S S S F S S S S S S S S S, ×4, 22.21, +18.2
F F S S S S F S S S S S S S S S S S S S S F S S S S S S S S S S S S S S S S S S, ×4, 22.11, +14.8
F S S S S S S S S S S S S S S S S S S S F S S S S S S S S F S S S S S S S S F S, ×4, 22.02, +21.0
F S S S S S S S F S S S S S S S S S S S S F S S S S S S F S S S S S S S S S S S, ×4, 21.73, +20.0
F S S S S S S S S S S S S S S S S S F S F S S S S S S S S S S S S S F S S S S S, ×4, 21.93, +19.0
F S S S S S S F S S S F S S S S S S S S S F S S S S S S S S S S S S S S S S S S, ×4, 21.73, +15.2
S F S S S S S S S S S S S S S S S S S S F S S S S S S S S S S S F S F S S S S S, ×4, 21.52, +20.3
F F S S S S S S S S S S S S S S S S S S S F S S S S S S S S S S S S S S S S F S, ×4, 22.03, +13.1
S S S S S S S S F S S F S S S S S S S S F F S S S S S S S S S S S S S S S S S S, ×4, 21.71, +19.2
F S S S S S S S F S S S S S S S S S S S F S S S S S S S S S S S S S S S S S F S, ×4, 21.93, +16.7
S F S S S S S S S S S S S S S S S S F S F S S S S S S S S S S S S S S S S S F S, ×4, 22.00, +18.1
F S S S S S S F S S S S S S S S S S S S S F S S S S S S S S S S S S S S S S S F, ×4, 21.89, +20.4
F S S S S S S S S S S S S S F S S S F S F S S S S S S S S S S S S S S S S S S S, ×4, 22.00, +20.6
S S S S S S S S S S S S S S S S S S F F F F S S S S S S S S S S S S S S S S S S, ×4, 21.94, +14.9
F F S S S S S S S S S S S S S S S S F S S S S S S S S S S S S S S S F S S S S S, ×4, 21.92, +20.8
S F S S S S S S S F S S S S S S S S S S F S S S S S S S S S S S S S S S S S F S, ×4, 22.06, +18.0
S F S S S S S S S S S S F S S S S S S S F S S S S S S S S S S S S S S S S S F S, ×4, 22.11, +19.7
S F S S S S S S S S S S S S S S S S S F S F S S S S S S S S S S F S S S S S S S, ×4, 21.84, +15.6
F S S S S S S S S S S S S S S S S S F S F S S S S S S S S S S F S S S S S S S S, ×4, 21.89, +18.5
F F S S S S S F S S S S S S S S S S S S S S S S S S S S S S S S S S S S S S F S, ×4, 21.88, +19.2
F S S S S S S S S S S S F S S S S S F S S S S S S S S S S S S S S S S S S S S F, ×4, 21.79, +20.0
F S S S S S S S S S S S S S S S S S S S F F S S S S S F S S S S S S S S S S S S, ×4, 22.01, +13.3
S F S S S S S F S S S S S S S S S S S S F S S S S S S F S S S S S S S S S S S S, ×4, 21.79, +20.5
S F S S S S S S F S S S S S S S S S S S F S S S S S S S S S S S S S S S S S F S, ×4, 21.96, +17.8
S F S S S S F S S S S S S S S S S S S S F F S S S S S S S S S S S S S S S S S S, ×4, 21.91, +17.5
F S S S S S S S S S S F F S S S S S F S S S S S S S S S S S S S S S S S S S S S, ×4, 21.60, +17.6
F F S S S S F S S S S S S S S S S S S S S S S S S S S S S S S S S S S S S S F S, ×4, 21.99, +21.1
F S S S S S S S S S S S F S S S S S F S F S S S S S S S S S S S S S S S S S S S, ×4, 22.06, +18.3
F S S S S S S S S S S S S S S S S S F S F S S S S S S S S S S S S S S S S F S S, ×4, 21.93, +17.1
F F S S S S S S S S S S S S F S S S S S S F S S S S S S S S S S S S S S S S S S, ×4, 21.98, +13.8
F F S S S S S S S F S S F S S S S S S S S S S S S S S S S S S S S S S S S S S S, ×4, 21.75, +20.2
F F S S S S S S S S S S S S S S S S F S S S S S S S S S S S S F S S S S S S S S, ×4, 21.95, +17.3
S F S S S S S S S F S S S S S S S S S S S F S S S S S S S S S S S S S S S S S F, ×4, 21.93, +20.9
F F S S S S S S S S S S S S S S S S S F S S S S S S S S F S S S S S S S S S S S, ×4, 22.03, +16.9
S S S S S S S S S S S S S S S S S S S S F F S S S S S S F S S S F S S S S S S S, ×4, 21.75, +21.1
F S S S S S S S S S S S S S S S S S S F S F S S S S S S S S S S S S S S S F S S, ×4, 21.96, +20.0
S F S S S S S S S S S S S S S S S S S S F S S S S S S S S S S S S S F S S S F S, ×4, 21.94, +19.8
F F S S S S S S S S S S S S S S S S S S S F S S S S S S S S S S F S S S S S S S, ×4, 22.12, +14.0
F F S S S S S S S S S S S S S S S S S S S F S S S S S S S S S S S S F S S S S S, ×4, 21.89, +16.9
S F S S S S S S S S S S S S S S S S S S F F S S S S S S S S S S S S S S S F S S, ×4, 21.93, +15.0
F S S S S S S S S S S S S S S S S S S F S F S S S S S S S S S S S S S S S S F S, ×4, 22.16, +17.8
F S S S S S S S S S S S S S S S S S S F S F S S S S S S S S S F S S S S S S S S, ×4, 22.35, +20.3
S F S S S S S S S S S F S S S S S S S S F S S S S S S S S S S S S S S S F S S S, ×4, 22.03, +20.8
S F S S S S S S S S S S S S S S S S S S F S S S S S S S S F S S S S S S S S F S, ×4, 21.86, +19.9
F S S S S S S S S S S S S S S S S S S S F F S S S S S S S S F S S S S S S S S S, ×4, 22.02, +15.3
F F S S S S S S S S S S S S S S S S F S S S S S S S S S S S S S S S S S S F S S, ×4, 21.95, +17.0
S F S S S S S S F S S S S S S S S S S F S F S S S S S S S S S S S S S S S S S S, ×4, 21.88, +19.4
F S S S S S S S F S S S S S S S S S S S F S S S S S S S S S S S F S S S S S S S, ×4, 21.95, +21.0
F F S S S S S S S S S S S S S S S S S S S F S S S S S S S S S S S S S S F S S S, ×4, 21.86, +16.3
F S S S S S S S S S S S S S S S S S S F F F S S S S S S S S S S S S S S S S S S, ×4, 22.17, +7.8
F F S S S S S S S S S S F S S S S S S S F S S S S S S S S S S S S S S S S S S S, ×4, 22.02, +11.2
F S S S S S S S S S S F S S S S F S S S S F S S S S S S S S S S S S S S S S S S, ×4, 21.65, +14.5
S F S S S S S S S S S S S S S S S S S S F S S S S S S S S S S F S F S S S S S S, ×4, 21.69, +21.0
F S S S S S S S S S S S S S S S F S S S F F S S S S S S S S S S S S S S S S S S, ×4, 21.83, +11.9
S F S S S S S S S S S F S S S S S S S S F F S S S S S S S S S S S S S S S S S S, ×4, 22.15, +11.9
F S S S S S S S S S S S S S S S S S S F S F S S S S S S S S S S S S S S S S S F, ×4, 22.08, +16.9
F F S S S S S S S S S S S S S S S S S S S F S S S S S S S S S S S F S S S S S S, ×4, 22.31, +17.4
F F S S S S S S S S S S S S S S S S S S F S S S S S S S S S S F S S S S S S S S, ×4, 21.86, +9.6
S F S S S S S S S S S S S S S S S S S S F S S S S S S S S S S S S F S S S S F S, ×4, 22.00, +18.7
F S S S S S S F S S S S S S F S S S S S S F S S S S S S S S S S S S S S S S S S, ×4, 21.80, +18.9
F F S S S S S S S S S S S S S S S S S F S F S S S S S S S S S S S S S S S S S S, ×4, 22.09, +6.5
F F S S S S F S S S S S S S S S S S S S F S S S S S S S S S S S S S S S S S S S, ×4, 22.04, +14.3
S S S S S S S S S S S S S S S S S S S S F F S S S S S F S S S S F S S S S S S S, ×4, 21.65, +18.1
S F S S S S S S S S S S S S S S S S F S F S S S S S S S F S S S S S S S S S S S, ×4, 21.97, +18.6
F F S S S S S S S S S S S S S S F S S S S F S S S S S S S S S S S S S S S S S S, ×4, 21.99, +12.5
F F S S S S S S S S S S S S S S S S S S S S S S S S S S F S S S F S S S S S S S, ×4, 21.98, +20.7

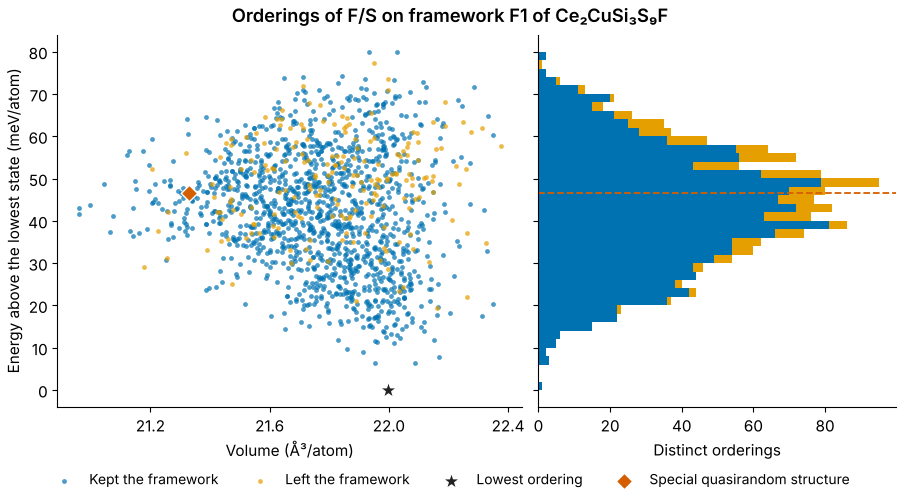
A sample of 1,513 orderings of F/S in the 64-atom cell of framework F1, weighted towards low energies, lies from 0.0 to +80.0 meV/atom once relaxed. The special quasirandom structure lies at +46.6. In 198 the atoms left the framework.
